# The orderings of Cs15Na3Nb2V2AsPO24 on framework F2

The nominal charges in Cs15Na3Nb2V2AsPO24 are Cs +1, Na +1, Nb +5, V +5, As +5, P +5 and O -2. This lists ways in which its elements can be arranged on one framework, each relaxed, atoms and cell together. These energies come from a learned interatomic potential, not from DFT, and are for static structures at zero pressure.

Framework F2 was taken from state S32. In its cell of 48 atoms, P, V, As and Nb share sites, which gives 180 arrangements. With the shared sites taken as alike it has space group P1, and 1 symmetry operations map the cell on itself. Symmetry leaves 180 distinct ones, and all were relaxed.

The mean cell, in Å and degrees: a 8.467, b 8.676, c 14.428, α 89.9, β 106.8, γ 90.7
Its other atoms, in fractional coordinates:
Cs 0.481 0.266 0.453
Cs 0.330 0.756 0.145
Cs 0.659 0.745 0.841
Cs 0.499 0.746 0.492
Cs 0.342 0.244 0.173
Cs 0.380 0.454 0.672
Cs 0.717 0.540 0.301
Cs 0.955 0.460 0.035
Cs 0.017 0.745 0.537
Cs 0.160 0.249 0.844
Cs 0.999 0.254 0.498
Cs 0.155 0.740 0.837
Cs 0.773 0.035 0.670
Cs 0.114 0.965 0.323
Cs 0.551 0.042 0.002
Na 0.666 0.251 0.836
Na 0.837 0.219 0.195
Na 0.832 0.784 0.136
O 0.041 0.470 0.686
O 0.358 0.523 0.302
O 0.534 0.435 0.898
O 0.807 0.689 0.687
O 0.035 0.639 0.237
O 0.315 0.478 0.009
O 0.084 0.323 0.284
O 0.963 0.800 0.000
O 0.745 0.472 0.541
O 0.174 0.542 0.434
O 0.952 0.057 0.107
O 0.752 0.380 0.727
O 0.342 0.080 0.571
O 0.770 0.957 0.446
O 0.194 0.029 0.009
O 0.123 0.021 0.682
O 0.454 0.975 0.314
O 0.866 0.080 0.907
O 0.703 0.196 0.313
O 0.633 0.364 0.095
O 0.364 0.800 0.675
O 0.724 0.897 0.246
O 0.592 0.672 0.036
O 0.460 0.078 0.780
The shared sites:
1 0.663 0.003 0.329
2 0.835 0.501 0.661
3 0.161 0.508 0.314
4 0.324 0.996 0.677
5 0.995 0.993 0.005
6 0.517 0.487 0.009

Each line gives the elements on the shared sites in that order, the space group before relaxing if it isn't P1, the number of arrangements that symmetry makes the same as this one, the relaxed volume in Å³/atom, and the energy in meV per atom above the lowest state of Cs15Na3Nb2V2AsPO24 that the search found. These are the 100 lowest of the 180, in no order.

Nb V As V Nb P, ×1, 21.02, +1.5
V As Nb V P Nb, ×1, 21.03, +2.2
Nb Nb V P As V, ×1, 21.02, +1.1
Nb As V Nb P V, ×1, 21.08, +4.1
As P Nb Nb V V, ×1, 21.02, +0.2
P As Nb V Nb V, ×1, 21.13, +3.2
P V V As Nb Nb, ×1, 21.13, +2.0
Nb Nb P V V As, ×1, 21.05, +0.5
Nb V V As Nb P, ×1, 21.02, +2.0
As Nb V V P Nb, ×1, 21.12, +3.7
P V V Nb As Nb, ×1, 21.05, +2.0
V P Nb Nb V As, ×1, 21.01, +1.2
V As Nb P V Nb, ×1, 21.04, +4.0
P V As V Nb Nb, ×1, 21.14, +2.3
Nb As V P Nb V, ×1, 20.96, +0.9
Nb Nb As V P V, ×1, 21.11, +2.4
V Nb V As Nb P, ×1, 21.06, +2.0
P Nb Nb V As V, ×1, 21.09, +3.9
P V As Nb V Nb, ×1, 21.06, +3.2
As V Nb Nb P V, ×1, 21.06, +1.1
V V Nb Nb P As, ×1, 21.06, +2.1
V Nb As V Nb P, ×1, 21.05, +1.4
As P Nb V Nb V, ×1, 21.12, +4.2
Nb Nb As P V V, ×1, 21.02, 0.0
P As Nb Nb V V, ×1, 21.08, +1.5
As V Nb Nb V P, ×1, 21.16, +2.9
Nb P V Nb As V, ×1, 21.04, +3.1
As V V P Nb Nb, ×1, 21.13, +4.0
V Nb As P Nb V, ×1, 20.99, +0.9
Nb As P V V Nb, ×1, 21.04, +3.1
P Nb V As V Nb, ×1, 21.07, +3.8
Nb V P V Nb As, ×1, 21.02, +1.3
V V Nb As P Nb, ×1, 21.04, +2.4
P As V V Nb Nb, ×1, 21.09, +2.4
P V Nb As Nb V, ×1, 21.14, +3.2
V P Nb V As Nb, ×1, 21.00, +1.4
Nb Nb As V V P, ×1, 21.04, +1.0
As P V Nb V Nb, ×1, 21.05, +1.5
P V Nb Nb As V, ×1, 21.08, +0.7
Nb As V V Nb P, ×1, 21.03, +2.2
As Nb Nb V P V, ×1, 21.07, +4.1
Nb Nb V As V P, ×1, 21.04, +1.5
Nb P Nb V V As, ×1, 21.03, +3.4
V P Nb As V Nb, ×1, 21.00, +1.8
V V P Nb As Nb, ×1, 21.09, +2.9
Nb V Nb P V As, ×1, 21.03, +2.6
As V V Nb P Nb, ×1, 21.05, +1.4
P Nb V V As Nb, ×1, 21.07, +3.5
V Nb P V Nb As, ×1, 21.04, +1.4
Nb Nb V V As P, ×1, 21.05, +2.0
Nb V As P Nb V, ×1, 20.98, +0.2
V V Nb P As Nb, ×1, 21.03, +3.9
P As V Nb V Nb, ×1, 21.07, +2.5
Nb P As Nb V V, ×1, 21.06, +3.6
P V V Nb Nb As, ×1, 21.20, +4.0
As P V V Nb Nb, ×1, 21.12, +2.7
V As Nb Nb V P, ×1, 21.15, +3.6
Nb P V As V Nb, ×1, 21.05, +4.1
P V Nb As V Nb, ×1, 21.05, +2.0
Nb Nb P As V V, ×1, 21.04, +0.8
V Nb V As P Nb, ×1, 21.10, +4.2
Nb As P V Nb V, ×1, 21.03, +1.8
Nb V V As P Nb, ×1, 21.07, +3.8
Nb As Nb V P V, ×1, 21.06, +4.1
P As V Nb Nb V, ×1, 21.13, +3.9
V P Nb Nb As V, ×1, 21.01, +0.2
Nb V As P V Nb, ×1, 21.04, +1.7
V As V Nb P Nb, ×1, 21.04, +1.9
Nb P V V As Nb, ×1, 21.05, +3.8
Nb Nb V V P As, ×1, 21.10, +2.6
Nb V As V P Nb, ×1, 21.07, +4.1
Nb Nb V P V As, ×1, 21.02, +0.1
Nb As Nb P V V, ×1, 21.05, +2.9
P V Nb V As Nb, ×1, 21.05, +1.8
Nb Nb P V As V, ×1, 21.06, +1.6
Nb P Nb As V V, ×1, 21.04, +2.9
As V Nb V P Nb, ×1, 21.04, +1.7
V Nb V P Nb As, ×1, 20.99, +0.9
As V P Nb V Nb, ×1, 21.12, +4.2
P As Nb V V Nb, ×1, 21.05, +2.3
P V Nb V Nb As, ×1, 21.13, +3.8
As Nb V P Nb V, ×1, 21.00, +1.6
V P As Nb V Nb, ×1, 21.05, +2.2
As V Nb P V Nb, ×1, 21.05, +3.6
Nb V P As Nb V, ×1, 21.01, +1.6
P V Nb Nb V As, ×1, 21.09, +1.8
V P V Nb As Nb, ×1, 21.05, +1.3
Nb As V V P Nb, ×1, 21.06, +3.8
As P Nb V V Nb, ×1, 21.04, +1.7
Nb P Nb V As V, ×1, 21.03, +2.5
V Nb P As Nb V, ×1, 21.02, +2.0
V P As V Nb Nb, ×1, 21.11, +3.4
V V Nb Nb As P, ×1, 21.14, +2.9
V As Nb Nb P V, ×1, 21.05, +1.7
P V As Nb Nb V, ×1, 21.19, +3.7
Nb P V Nb V As, ×1, 21.05, +3.9
V P V As Nb Nb, ×1, 21.08, +3.1
Nb As V P V Nb, ×1, 21.04, +2.2
V V As Nb P Nb, ×1, 21.05, +2.1
Nb V V P Nb As, ×1, 20.97, +0.4

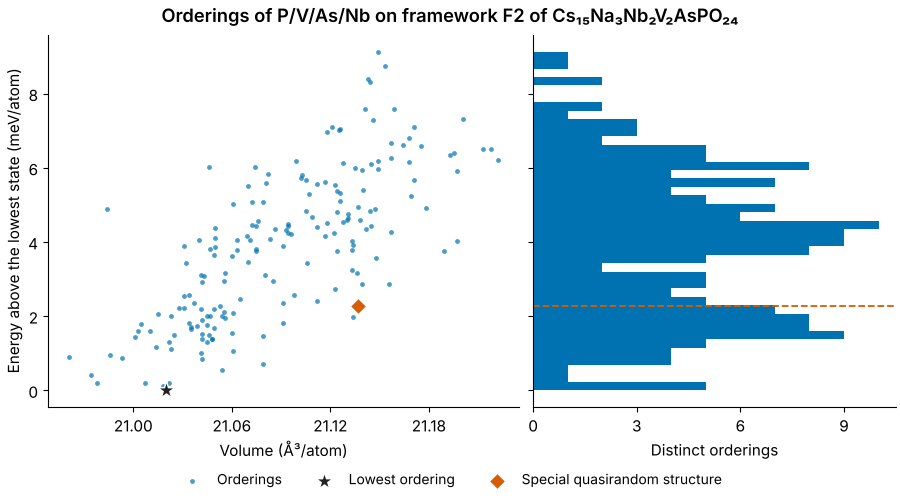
The 180 distinct orderings of P/V/As/Nb in the 48-atom cell of framework F2 lie from 0.0 to +9.1 meV/atom once relaxed. The special quasirandom structure lies at +2.3. The mean over all arrangements is +3.9.
